# The electronic structure of Na4Tl2Zn12Ag3Hg3Au36, state by state (part 3 of 3)

The nominal charges in Na4Tl2Zn12Ag3Hg3Au36 are Na +1, Tl +1, Zn +2, Ag +1, Hg +1 and Au -1. A search with a learned interatomic potential found its low states, of which a few were chosen to stand for the rest. The states were relaxed in DFT (VASP 6.6.1, r²SCAN+rVV10, PAW, a cutoff of 600 eV, no spin-orbit coupling and no U), keeping their symmetry. They were picked by the potential's energies, as the lowest states of the close polymorphs and of some unlike ones, with samples of the orderings, so some low states are left out. The relaxations used a coarser k-mesh than the final energies and bands. Spins started parallel, and the later steps and final energies were run without spin, so other magnetic orders weren't tried here. A structure is given by its space group, its conventional cell in Å and degrees, and one atom of each site, with its Wyckoff position and fractional coordinates. Wave vectors and meshes refer to the primitive cell that was calculated, which isn't always the one printed. An atom's neighbours are those within 1.2 times the distance of its nearest, with each distance scaled by the two atoms' covalent radii, and any within the sum of those radii.

F3-627, an ordering of polymorph F3, has 60 atoms in the cell that was calculated.
Relaxed:
P1; a 9.742, b 10.545, c 10.624, α 84.2, β 75.0, γ 78.8
Na 0.284 0.760 0.429
Na 0.888 0.068 0.739
Na 0.055 0.901 0.898
Na 0.213 0.739 0.065
Tl 0.713 0.260 0.585
Tl 0.453 0.590 0.599
Zn 0.284 0.284 0.948
Zn 0.451 0.119 0.111
Zn 0.220 0.216 0.550
Zn 0.615 0.953 0.279
Zn 0.388 0.053 0.722
Zn 0.788 0.783 0.445
Zn 0.559 0.890 0.885
Zn 0.957 0.614 0.607
Zn 0.730 0.723 0.046
Zn 0.609 0.440 0.797
Zn 0.116 0.455 0.778
Zn 0.898 0.548 0.217
Ag 0.060 0.381 0.385
Ag 0.107 0.929 0.266
Ag 0.786 0.260 0.929
Hg 0.952 0.086 0.090
Hg 0.428 0.841 0.157
Hg 0.557 0.415 0.385
Au 0.064 0.658 0.341
Au 0.286 0.016 0.981
Au 0.182 0.471 0.133
Au 0.163 0.189 0.186
Au 0.854 0.301 0.290
Au 0.490 0.364 0.034
Au 0.378 0.573 0.229
Au 0.328 0.029 0.352
Au 0.352 0.303 0.305
Au 0.196 0.969 0.625
Au 0.022 0.126 0.464
Au 0.653 0.194 0.200
Au 0.373 0.312 0.690
Au 0.627 0.691 0.304
Au 0.507 0.143 0.480
Au 0.503 0.862 0.513
Au 0.146 0.704 0.708
Au 0.810 0.031 0.377
Au 0.557 0.154 0.853
Au 0.791 0.527 0.475
Au 0.672 0.971 0.646
Au 0.668 0.683 0.689
Au 0.362 0.809 0.792
Au 0.984 0.862 0.539
Au 0.717 0.981 0.018
Au 0.955 0.343 0.657
Au 0.841 0.801 0.807
Au 0.829 0.518 0.851
Au 0.523 0.645 0.960
Au 0.225 0.488 0.514
Au 0.891 0.815 0.181
Au 0.116 0.179 0.817
Au 0.008 0.633 0.973
Au 0.997 0.357 0.020
Au 0.692 0.481 0.121
Au 0.321 0.530 0.869
Na has 9 Au at 2.87–3.23 Å; Tl has 9 Au at 2.87–3.33 Å; Zn has 6 to 9 Au at 2.60–3.12 Å; Ag has 8 or 9 Au at 2.74–3.23 Å; Hg has 6 or 9 Au at 2.84–3.37 Å (uncounted ones from 3.45); Au–Au contacts of 2.78–3.13 Å.
By those neighbours, the Na polyhedra share edges and faces with one another and form chains; the Tl polyhedra share edges with one another and form isolated groups; the Zn polyhedra share corners, edges and faces with one another and form a three-dimensional network; the Ag polyhedra share corners and edges with one another and form chains; the Hg polyhedra share corners and edges with one another and form sheets. All the bonds between cations and anions together form a three-dimensional network.
Volume 17.22 Å³/atom. Energy +18.9 meV/atom above DFT's lowest, where the learned potential had +16.3 above its own lowest of these.
On the final k-mesh, 4×3×4, the largest force is 0.079 eV/Å.
It is a metal, with 0.248 states per eV and atom at the Fermi level, whose weight in the atoms' spheres is 39% Au d, 19% Au p, 14% Au s, 7% Zn p and 4% Zn s.
The relaxation and the bands in r²SCAN+rVV10 took 43012 s on 16 CPU cores (Intel(R) Xeon(R) Processor @ 2.80GHz), not counting earlier runs of it.

S1779, an ordered state, has 60 atoms in the cell that was calculated.
Its relaxation, from the learned potential's structure, with the volume in Å³/atom, the pressure in GPa, the largest force in eV/Å and the energy in meV/atom above the last step's:
16.644 +2.69 0.281 +5.41
16.835 +1.27 0.133 +1.46
17.013 +0.08 0.037 +0.09
17.013 +0.07 0.043 +0.09
17.029 +0.07 0.018 0.00
Relaxed:
P1; a 9.320, b 10.778, c 11.742, α 66.4, β 72.9, γ 75.7
Na 0.608 0.000 0.368
Na 0.942 0.000 0.038
Na 0.945 0.996 0.539
Na 0.403 0.224 0.711
Tl 0.744 0.214 0.381
Tl 0.075 0.218 0.550
Zn 0.344 0.616 0.080
Zn 0.343 0.611 0.835
Zn 0.672 0.615 0.247
Zn 0.671 0.610 0.000
Zn 0.671 0.617 0.752
Zn 0.668 0.616 0.498
Zn 0.009 0.618 0.915
Zn 0.010 0.618 0.666
Zn 0.008 0.619 0.411
Zn 0.010 0.617 0.163
Zn 0.342 0.615 0.583
Zn 0.344 0.610 0.331
Ag 0.407 0.219 0.213
Ag 0.278 0.005 0.204
Ag 0.277 0.002 0.705
Hg 0.746 0.222 0.879
Hg 0.608 0.010 0.865
Hg 0.073 0.214 0.051
Au 0.149 0.790 0.190
Au 0.147 0.793 0.940
Au 0.207 0.438 0.303
Au 0.280 0.003 0.450
Au 0.204 0.438 0.057
Au 0.407 0.216 0.463
Au 0.477 0.789 0.356
Au 0.477 0.795 0.107
Au 0.532 0.438 0.475
Au 0.604 0.005 0.620
Au 0.536 0.434 0.224
Au 0.736 0.224 0.631
Au 0.476 0.790 0.859
Au 0.477 0.793 0.608
Au 0.535 0.432 0.977
Au 0.605 0.008 0.121
Au 0.535 0.440 0.725
Au 0.737 0.216 0.131
Au 0.810 0.787 0.025
Au 0.813 0.791 0.774
Au 0.872 0.441 0.137
Au 0.947 0.000 0.286
Au 0.874 0.442 0.888
Au 0.084 0.216 0.295
Au 0.811 0.787 0.525
Au 0.809 0.793 0.272
Au 0.867 0.449 0.638
Au 0.946 0.002 0.788
Au 0.869 0.446 0.386
Au 0.079 0.216 0.801
Au 0.150 0.789 0.691
Au 0.148 0.790 0.439
Au 0.205 0.437 0.808
Au 0.276 0.007 0.952
Au 0.201 0.443 0.557
Au 0.405 0.219 0.967
Na has 10 Au at 2.88–3.09 Å; Tl has 10 Au at 2.95–3.09 Å; Zn has 8 Au at 2.65–2.77 Å; Ag has 10 Au at 2.88–2.99 Å; Hg has 10 Au at 2.90–3.05 Å; Au–Au contacts of 2.86–3.13 Å.
By those neighbours, the Na polyhedra share corners, edges and faces with one another and form sheets; the Tl polyhedra share corners and faces with one another and form chains; the Zn polyhedra share edges and faces with one another and form sheets; the Ag polyhedra share corners, edges and faces with one another and form chains; the Hg polyhedra share corners, edges and faces with one another and form chains. All the bonds between cations and anions together form a three-dimensional network.

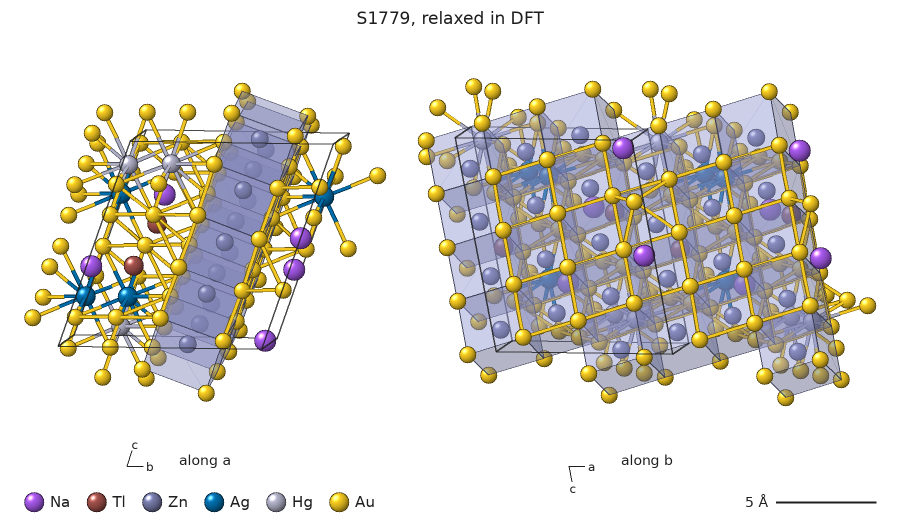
S1779, relaxed in DFT, seen along a (left) and along b (right), with its conventional cell outlined. Polyhedra are drawn round Zn, and the bonds of Na and Tl are left out.

Volume 17.03 Å³/atom. Energy +6.9 meV/atom above DFT's lowest, where the learned potential had +6.8 above its own lowest of these.
On the final k-mesh, 4×4×3, the largest force is 0.052 eV/Å.
It is a metal, with 0.273 states per eV and atom at the Fermi level, whose weight in the atoms' spheres is 39% Au d, 20% Au p, 14% Au s, 7% Zn p and 4% Zn s.
The relaxation and the bands in r²SCAN+rVV10 took 18496 s on 16 CPU cores (AMD EPYC), not counting earlier runs of it.
The density of states per eV and atom, smeared by 0.1 eV, against the energy in eV from the Fermi level. An orbital's share counts only what lies in the atoms' spheres. Energies with no states are left out. Columns: total, Zn d, Ag d, Au p, Au d, Hg d.
-8.0: 3.15 2.05 0.00 0.02 0.23 0.47
-7.8: 3.25 2.29 0.00 0.02 0.19 0.43
-7.6: 1.24 0.76 0.00 0.01 0.08 0.22
-7.4: 0.51 0.20 0.00 0.01 0.07 0.06
-7.2: 0.33 0.07 0.00 0.01 0.07 0.02
-7.0: 0.39 0.06 0.01 0.01 0.12 0.02
-6.8: 0.62 0.09 0.01 0.01 0.24 0.02
-6.6: 0.83 0.11 0.03 0.01 0.37 0.02
-6.4: 0.99 0.08 0.05 0.01 0.50 0.02
-6.2: 1.35 0.09 0.08 0.02 0.78 0.02
-6.0: 1.70 0.10 0.09 0.02 1.07 0.02
-5.8: 1.87 0.08 0.10 0.03 1.22 0.02
-5.6: 1.95 0.08 0.09 0.03 1.32 0.02
-5.4: 1.78 0.06 0.09 0.03 1.23 0.02
-5.2: 1.81 0.05 0.10 0.03 1.28 0.02
-5.0: 1.93 0.05 0.12 0.03 1.39 0.02
-4.8: 1.90 0.04 0.16 0.03 1.35 0.02
-4.6: 1.95 0.05 0.14 0.03 1.43 0.01
-4.4: 1.96 0.05 0.13 0.03 1.48 0.01
-4.2: 1.95 0.04 0.12 0.02 1.51 0.01
-4.0: 2.04 0.04 0.10 0.02 1.63 0.02
-3.8: 2.00 0.03 0.11 0.02 1.60 0.02
-3.6: 1.81 0.02 0.13 0.02 1.44 0.02
-3.4: 1.59 0.02 0.12 0.02 1.26 0.01
-3.2: 1.31 0.01 0.11 0.02 1.03 0.01
-3.0: 0.80 0.01 0.07 0.02 0.59 0.01
-2.8: 0.67 0.01 0.04 0.02 0.49 0.00
-2.6: 0.47 0.00 0.03 0.02 0.31 0.00
-2.4: 0.27 0.00 0.01 0.02 0.14 0.00
-2.2: 0.22 0.00 0.01 0.02 0.10 0.00
-2.0: 0.25 0.00 0.01 0.02 0.11 0.00
-1.8: 0.24 0.00 0.01 0.02 0.10 0.00
-1.6: 0.26 0.00 0.01 0.02 0.10 0.00
-1.4: 0.30 0.00 0.01 0.03 0.11 0.00
-1.2: 0.30 0.00 0.01 0.03 0.11 0.00
-1.0: 0.27 0.00 0.00 0.03 0.09 0.00
-0.8: 0.25 0.00 0.00 0.03 0.08 0.00
-0.6: 0.26 0.00 0.00 0.03 0.07 0.00
-0.4: 0.25 0.00 0.00 0.03 0.07 0.00
-0.2: 0.24 0.00 0.00 0.03 0.07 0.00
0.0: 0.28 0.00 0.00 0.04 0.07 0.00
0.2: 0.28 0.00 0.00 0.04 0.07 0.00
0.4: 0.28 0.00 0.00 0.04 0.06 0.00
0.6: 0.26 0.00 0.00 0.04 0.06 0.00
0.8: 0.22 0.00 0.00 0.03 0.05 0.00
1.0: 0.23 0.00 0.00 0.03 0.05 0.00
1.2: 0.25 0.00 0.00 0.03 0.05 0.00
1.4: 0.24 0.00 0.00 0.03 0.05 0.00
1.6: 0.26 0.00 0.00 0.03 0.05 0.00
1.8: 0.30 0.01 0.00 0.04 0.06 0.00
2.0: 0.30 0.01 0.00 0.04 0.06 0.00
2.2: 0.31 0.01 0.00 0.04 0.06 0.00
2.4: 0.29 0.00 0.00 0.04 0.05 0.00
2.6: 0.27 0.00 0.00 0.04 0.05 0.00
2.8: 0.27 0.01 0.00 0.04 0.04 0.00
3.0: 0.29 0.01 0.00 0.04 0.04 0.00
3.2: 0.29 0.01 0.00 0.04 0.04 0.00
3.4: 0.29 0.01 0.00 0.04 0.04 0.00
3.6: 0.33 0.01 0.00 0.05 0.05 0.00
3.8: 0.35 0.01 0.00 0.05 0.05 0.00
4.0: 0.31 0.01 0.00 0.05 0.04 0.00
4.2: 0.29 0.01 0.00 0.04 0.04 0.00
4.4: 0.32 0.01 0.00 0.05 0.04 0.00
4.6: 0.30 0.01 0.00 0.04 0.04 0.00
4.8: 0.28 0.00 0.00 0.04 0.03 0.00
5.0: 0.32 0.01 0.00 0.05 0.04 0.00
5.2: 0.34 0.01 0.00 0.05 0.04 0.00
5.4: 0.30 0.01 0.00 0.04 0.03 0.00
5.6: 0.31 0.01 0.00 0.04 0.03 0.00
5.8: 0.32 0.01 0.00 0.05 0.04 0.00
6.0: 0.33 0.01 0.00 0.05 0.04 0.00
6.2: 0.33 0.01 0.00 0.05 0.04 0.00
6.4: 0.33 0.01 0.00 0.05 0.04 0.00
6.6: 0.35 0.01 0.00 0.06 0.04 0.00

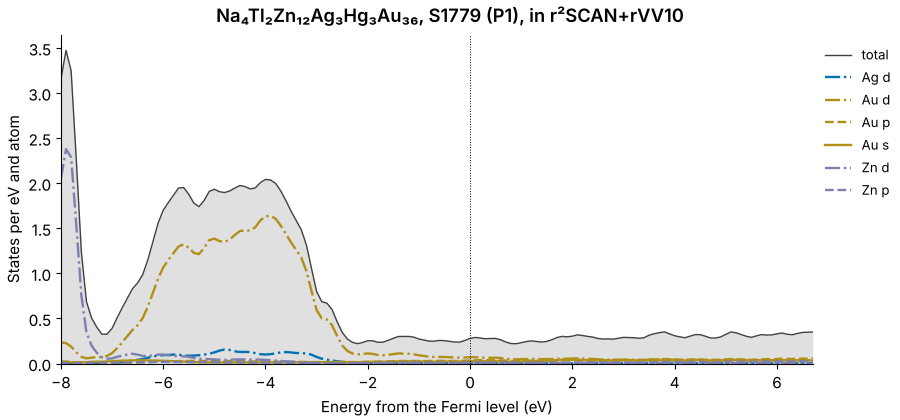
Density of states of S1779, smeared by 0.1 eV. It is a metal. No bands along a path were calculated for this cell of 60 atoms.

S1862, an ordered state, has 60 atoms in the cell that was calculated.
Its relaxation, from the learned potential's structure, with the volume in Å³/atom, the pressure in GPa, the largest force in eV/Å and the energy in meV/atom above the last step's:
16.659 +2.07 0.273 +5.03
16.925 +0.38 0.047 +0.62
16.986 +0.51 0.017 +0.34
17.156 -0.67 0.069 +0.61
16.986 +0.39 0.028 +0.34
17.041 +0.16 0.023 +0.27
17.104 -0.39 0.021 +0.33
17.072 -0.28 0.010 +0.26
17.074 -0.17 0.019 +0.12
17.081 -0.08 0.031 +0.05
17.070 -0.04 0.011 0.00
The relaxation didn't finish. Its last structure:
P1; a 5.833, b 9.261, c 20.369, α 95.5, β 98.2, γ 108.0
Na 0.376 0.274 0.304
Na 0.792 0.735 0.192
Na 0.533 0.598 0.808
Na 0.700 0.930 0.305
Tl 0.030 0.597 0.300
Tl 0.300 0.733 0.700
Zn 0.500 0.331 0.000
Zn 0.328 0.998 0.498
Zn 0.837 0.998 0.498
Zn 0.992 0.327 0.000
Zn 0.164 0.668 0.999
Zn 0.002 0.328 0.500
Zn 0.493 0.328 0.500
Zn 0.664 0.669 0.999
Zn 0.827 0.002 0.999
Zn 0.669 0.667 0.501
Zn 0.167 0.669 0.502
Zn 0.340 0.006 0.000
Ag 0.962 0.060 0.697
Ag 0.199 0.936 0.806
Ag 0.135 0.402 0.192
Hg 0.630 0.406 0.697
Hg 0.875 0.270 0.803
Hg 0.464 0.062 0.199
Au 0.707 0.937 0.805
Au 0.626 0.398 0.194
Au 0.773 0.470 0.914
Au 0.603 0.136 0.908
Au 0.873 0.263 0.303
Au 0.465 0.069 0.698
Au 0.562 0.865 0.588
Au 0.446 0.804 0.412
Au 0.727 0.198 0.091
Au 0.721 0.191 0.587
Au 0.888 0.530 0.086
Au 0.611 0.137 0.411
Au 0.366 0.263 0.803
Au 0.292 0.730 0.192
Au 0.439 0.806 0.912
Au 0.273 0.470 0.913
Au 0.530 0.598 0.301
Au 0.124 0.387 0.696
Au 0.221 0.190 0.589
Au 0.107 0.136 0.408
Au 0.389 0.529 0.087
Au 0.390 0.528 0.586
Au 0.554 0.863 0.087
Au 0.274 0.470 0.413
Au 0.033 0.605 0.808
Au 0.970 0.072 0.197
Au 0.111 0.138 0.913
Au 0.940 0.807 0.912
Au 0.203 0.941 0.303
Au 0.802 0.738 0.701
Au 0.887 0.524 0.587
Au 0.774 0.468 0.416
Au 0.053 0.865 0.087
Au 0.057 0.863 0.590
Au 0.223 0.196 0.088
Au 0.940 0.800 0.411
Na has 10 Au at 2.87–3.08 Å; Tl has 10 Au at 2.91–3.11 Å; Zn has 8 Au at 2.67–2.76 Å; Ag has 10 Au at 2.85–3.07 Å; Hg has 10 Au at 2.89–3.06 Å; Au–Au contacts of 2.87–3.11 Å.
By those neighbours, the Na polyhedra share corners, edges and faces with one another and form chains and sheets; the Tl polyhedra share corners with one another and form chains; the Zn polyhedra share edges and faces with one another and form sheets; the Ag polyhedra share corners, edges and faces with one another and form chains; the Hg polyhedra share corners, edges and faces with one another and form chains. All the bonds between cations and anions together form a three-dimensional network.

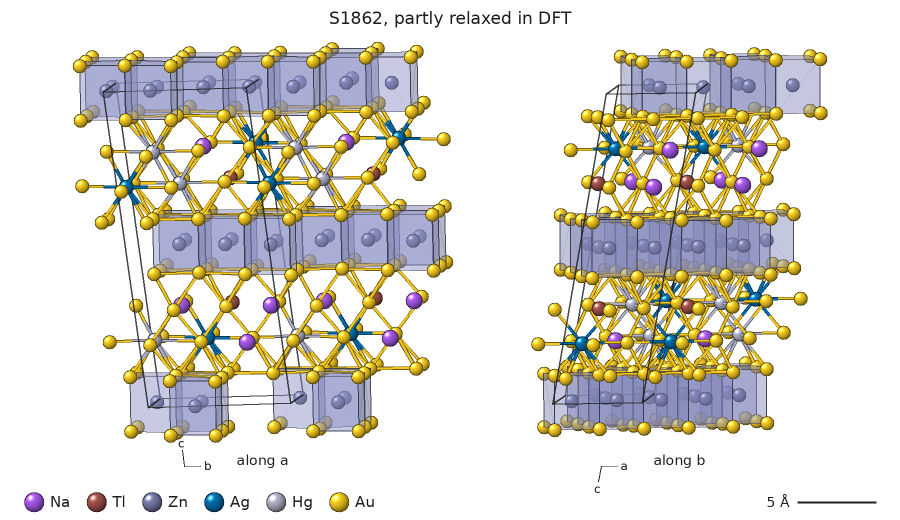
S1862, partly relaxed in DFT, seen along a (left) and along b (right), with its conventional cell outlined. Polyhedra are drawn round Zn, and the bonds of Na and Tl are left out.

Volume 17.07 Å³/atom. Energy +9.1 meV/atom above DFT's lowest, where the learned potential had +9.0 above its own lowest of these.
On the final k-mesh, 6×4×2, the largest force is 0.084 eV/Å.
It is a metal, with 0.251 states per eV and atom at the Fermi level, whose weight in the atoms' spheres is 39% Au d, 20% Au p, 14% Au s, 7% Zn p and 4% Zn s.
The relaxation and the bands in r²SCAN+rVV10 took 33646 s on 16 CPU cores (AMD EPYC), not counting earlier runs of it.
The density of states per eV and atom, smeared by 0.1 eV, against the energy in eV from the Fermi level. An orbital's share counts only what lies in the atoms' spheres. Energies with no states are left out. Columns: total, Zn d, Ag d, Au p, Au d, Hg d.
-8.0: 2.98 1.93 0.00 0.02 0.23 0.43
-7.8: 3.38 2.35 0.00 0.02 0.19 0.49
-7.6: 1.49 0.99 0.00 0.01 0.08 0.23
-7.4: 0.51 0.24 0.00 0.01 0.05 0.06
-7.2: 0.37 0.09 0.00 0.01 0.08 0.03
-7.0: 0.38 0.05 0.01 0.01 0.11 0.02
-6.8: 0.59 0.08 0.02 0.01 0.22 0.02
-6.6: 0.83 0.11 0.03 0.01 0.37 0.02
-6.4: 1.02 0.10 0.05 0.01 0.52 0.02
-6.2: 1.32 0.09 0.07 0.02 0.76 0.02
-6.0: 1.68 0.10 0.09 0.02 1.05 0.02
-5.8: 1.84 0.08 0.11 0.03 1.19 0.02
-5.6: 1.90 0.08 0.10 0.03 1.28 0.02
-5.4: 1.85 0.06 0.10 0.03 1.27 0.02
-5.2: 1.83 0.05 0.10 0.03 1.29 0.02
-5.0: 1.81 0.04 0.13 0.03 1.28 0.02
-4.8: 1.87 0.04 0.15 0.03 1.33 0.02
-4.6: 1.89 0.04 0.13 0.03 1.39 0.01
-4.4: 1.98 0.05 0.12 0.03 1.50 0.01
-4.2: 2.02 0.04 0.12 0.02 1.57 0.01
-4.0: 2.06 0.04 0.11 0.02 1.65 0.02
-3.8: 2.08 0.03 0.13 0.02 1.66 0.02
-3.6: 1.77 0.02 0.13 0.02 1.40 0.01
-3.4: 1.60 0.02 0.11 0.02 1.29 0.01
-3.2: 1.36 0.01 0.09 0.02 1.09 0.01
-3.0: 0.86 0.01 0.07 0.02 0.65 0.01
-2.8: 0.66 0.01 0.04 0.02 0.48 0.00
-2.6: 0.48 0.01 0.02 0.02 0.32 0.00
-2.4: 0.32 0.00 0.02 0.02 0.17 0.00
-2.2: 0.27 0.00 0.01 0.02 0.12 0.00
-2.0: 0.23 0.00 0.01 0.02 0.09 0.00
-1.8: 0.22 0.00 0.01 0.02 0.08 0.00
-1.6: 0.19 0.00 0.01 0.02 0.06 0.00
-1.4: 0.25 0.00 0.00 0.02 0.09 0.00
-1.2: 0.28 0.00 0.00 0.03 0.10 0.00
-1.0: 0.31 0.00 0.01 0.03 0.12 0.00
-0.8: 0.29 0.00 0.00 0.03 0.10 0.00
-0.6: 0.26 0.00 0.00 0.03 0.08 0.00
-0.4: 0.26 0.00 0.00 0.03 0.08 0.00
-0.2: 0.26 0.00 0.00 0.03 0.07 0.00
0.0: 0.25 0.00 0.00 0.03 0.06 0.00
0.2: 0.25 0.00 0.00 0.03 0.06 0.00
0.4: 0.28 0.00 0.00 0.04 0.06 0.00
0.6: 0.27 0.00 0.00 0.04 0.06 0.00
0.8: 0.23 0.00 0.00 0.03 0.05 0.00
1.0: 0.24 0.00 0.00 0.03 0.05 0.00
1.2: 0.24 0.00 0.00 0.03 0.05 0.00
1.4: 0.27 0.00 0.00 0.03 0.05 0.00
1.6: 0.31 0.01 0.00 0.04 0.06 0.00
1.8: 0.28 0.01 0.00 0.03 0.06 0.00
2.0: 0.27 0.00 0.00 0.03 0.05 0.00
2.2: 0.29 0.00 0.00 0.04 0.05 0.00
2.4: 0.30 0.00 0.00 0.04 0.05 0.00
2.6: 0.29 0.00 0.00 0.04 0.05 0.00
2.8: 0.30 0.01 0.00 0.04 0.05 0.00
3.0: 0.28 0.00 0.00 0.04 0.04 0.00
3.2: 0.29 0.01 0.00 0.04 0.04 0.00
3.4: 0.32 0.01 0.00 0.04 0.04 0.00
3.6: 0.28 0.01 0.00 0.04 0.04 0.00
3.8: 0.30 0.01 0.00 0.04 0.04 0.00
4.0: 0.32 0.01 0.00 0.05 0.04 0.00
4.2: 0.29 0.01 0.00 0.04 0.04 0.00
4.4: 0.33 0.01 0.00 0.05 0.04 0.00
4.6: 0.33 0.01 0.00 0.05 0.04 0.00
4.8: 0.31 0.01 0.00 0.04 0.04 0.00
5.0: 0.34 0.01 0.00 0.05 0.04 0.00
5.2: 0.31 0.01 0.00 0.05 0.04 0.00
5.4: 0.29 0.00 0.00 0.04 0.03 0.00
5.6: 0.29 0.00 0.00 0.04 0.03 0.00
5.8: 0.30 0.01 0.00 0.05 0.03 0.00
6.0: 0.32 0.01 0.00 0.05 0.03 0.00
6.2: 0.34 0.01 0.00 0.05 0.04 0.00
6.4: 0.37 0.01 0.00 0.06 0.04 0.00

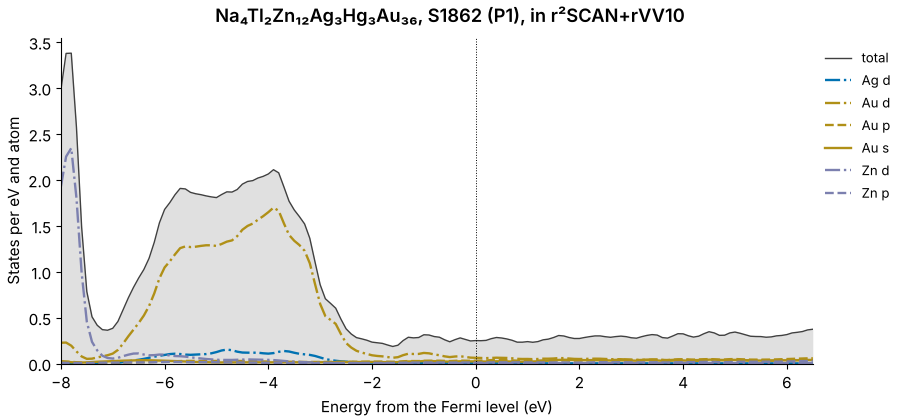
Density of states of S1862, smeared by 0.1 eV. It is a metal. No bands along a path were calculated for this cell of 60 atoms.

S1866, an ordered state, has 60 atoms in the cell that was calculated.
The relaxation didn't finish. Its last structure:
P1; a 5.854, b 9.393, c 19.907, α 79.8, β 81.7, γ 72.8
Na 0.194 0.925 0.696
Na 0.659 0.396 0.808
Na 0.365 0.592 0.192
Na 0.859 0.593 0.696
Tl 0.525 0.264 0.698
Tl 0.493 0.725 0.301
Zn 0.760 0.991 0.999
Zn 0.259 0.994 0.500
Zn 0.755 0.993 0.501
Zn 0.267 0.988 0.002
Zn 0.099 0.325 0.999
Zn 0.594 0.322 0.498
Zn 0.093 0.321 0.501
Zn 0.592 0.329 0.998
Zn 0.426 0.657 0.003
Zn 0.921 0.658 0.499
Zn 0.424 0.660 0.500
Zn 0.926 0.661 0.003
Ag 0.825 0.053 0.304
Ag 0.699 0.933 0.195
Ag 0.325 0.057 0.807
Hg 0.157 0.398 0.303
Hg 0.020 0.260 0.197
Hg 0.838 0.046 0.806
Au 0.191 0.931 0.195
Au 0.991 0.714 0.803
Au 0.399 0.130 0.089
Au 0.565 0.799 0.090
Au 0.692 0.920 0.698
Au 0.327 0.059 0.302
Au 0.115 0.856 0.413
Au 0.058 0.799 0.587
Au 0.624 0.848 0.913
Au 0.957 0.183 0.411
Au 0.458 0.185 0.913
Au 0.899 0.128 0.588
Au 0.528 0.256 0.197
Au 0.158 0.391 0.806
Au 0.734 0.462 0.087
Au 0.898 0.132 0.085
Au 0.032 0.257 0.698
Au 0.659 0.383 0.303
Au 0.458 0.184 0.411
Au 0.399 0.128 0.589
Au 0.961 0.186 0.914
Au 0.287 0.518 0.414
Au 0.791 0.522 0.914
Au 0.224 0.468 0.586
Au 0.865 0.596 0.193
Au 0.484 0.730 0.804
Au 0.063 0.800 0.090
Au 0.233 0.462 0.088
Au 0.352 0.602 0.697
Au 0.990 0.732 0.301
Au 0.788 0.516 0.413
Au 0.726 0.465 0.588
Au 0.287 0.525 0.912
Au 0.620 0.854 0.413
Au 0.127 0.850 0.915
Au 0.559 0.795 0.589
Na has 9 to 11 Au at 2.88–3.07 Å; Tl has 9 or 10 Au at 2.91–3.09 Å; Zn has 8 Au at 2.65–2.76 Å; Ag has 8 or 10 Au at 2.88–3.02 Å; Hg has 7 or 10 Au at 2.89–3.05 Å; Au–Au contacts of 2.86–3.11 Å.
By those neighbours, the Na polyhedra share corners, edges and faces with one another and form chains and sheets; the Tl polyhedra share corners with one another and form chains; the Zn polyhedra share edges and faces with one another and form sheets; the Ag polyhedra share corners, edges and faces with one another and form isolated groups and chains; the Hg polyhedra share corners, edges and faces with one another and form isolated groups and chains. All the bonds between cations and anions together form a three-dimensional network.
Volume 17.07 Å³/atom. Energy +9.7 meV/atom above DFT's lowest, where the learned potential had +9.1 above its own lowest of these.
On the final k-mesh, 6×4×2, the largest force is 0.086 eV/Å.
It is a metal, with 0.263 states per eV and atom at the Fermi level, whose weight in the atoms' spheres is 40% Au d, 19% Au p, 14% Au s, 7% Zn p and 4% Zn s.
The relaxation and the bands in r²SCAN+rVV10 took 16024 s on 16 CPU cores (AMD EPYC), not counting earlier runs of it.

S1879, an ordered state of polymorph S1889, has 60 atoms in the cell that was calculated.
The relaxation didn't finish. Its last structure:
P1; a 9.396, b 11.556, c 11.562, α 64.7, β 68.5, γ 68.7
Na 0.000 0.518 0.933
Na 0.756 0.735 0.821
Na 0.996 0.844 0.601
Na 0.999 0.183 0.262
Tl 0.249 0.903 0.648
Tl 0.750 0.062 0.484
Zn 0.986 0.986 0.070
Zn 0.760 0.268 0.683
Zn 0.480 0.156 0.904
Zn 0.267 0.433 0.511
Zn 0.992 0.318 0.736
Zn 0.770 0.599 0.349
Zn 0.481 0.487 0.574
Zn 0.265 0.760 0.187
Zn 0.996 0.650 0.403
Zn 0.765 0.930 0.014
Zn 0.486 0.821 0.233
Zn 0.263 0.102 0.846
Ag 0.498 0.351 0.096
Ag 0.250 0.569 0.988
Ag 0.500 0.014 0.426
Hg 0.506 0.677 0.776
Hg 0.252 0.233 0.315
Hg 0.751 0.403 0.147
Au 0.492 0.406 0.828
Au 0.257 0.508 0.259
Au 0.756 0.456 0.878
Au 0.501 0.622 0.042
Au 0.514 0.226 0.645
Au 0.730 0.190 0.941
Au 0.996 0.569 0.655
Au 0.755 0.681 0.098
Au 0.246 0.629 0.718
Au 0.003 0.790 0.878
Au 0.016 0.394 0.478
Au 0.232 0.364 0.775
Au 0.504 0.736 0.480
Au 0.254 0.847 0.937
Au 0.750 0.786 0.543
Au 0.500 0.954 0.706
Au 0.516 0.559 0.310
Au 0.729 0.522 0.612
Au 0.003 0.902 0.319
Au 0.756 0.014 0.766
Au 0.245 0.963 0.374
Au 0.994 0.128 0.538
Au 0.020 0.723 0.146
Au 0.236 0.691 0.448
Au 0.497 0.072 0.153
Au 0.257 0.182 0.593
Au 0.748 0.131 0.205
Au 0.501 0.287 0.371
Au 0.520 0.893 0.974
Au 0.737 0.861 0.270
Au 0.000 0.239 0.988
Au 0.751 0.351 0.429
Au 0.247 0.301 0.045
Au 0.000 0.456 0.205
Au 0.018 0.063 0.811
Au 0.235 0.027 0.106
Na has 9 Au at 2.87–3.08 Å; Tl has 9 Au at 2.92–3.14 Å; Zn has 9 Au at 2.62–3.09 Å; Ag has 9 Au at 2.87–3.08 Å; Hg has 9 Au at 2.85–3.20 Å; Au–Au contacts of 2.78–3.09 Å.
By those neighbours, the Na polyhedra share faces with one another and form chains; the Tl polyhedra share corners with one another and form chains; the Zn polyhedra share corners, edges and faces with one another and form sheets; the Ag polyhedra share faces with one another and form isolated groups; the Hg polyhedra share corners and edges with one another and form chains. All the bonds between cations and anions together form a three-dimensional network.
Volume 17.07 Å³/atom. Energy +15.8 meV/atom above DFT's lowest, where the learned potential had +9.7 above its own lowest of these.
On the final k-mesh, 4×4×4, the largest force is 0.073 eV/Å.
It is a metal, with 0.261 states per eV and atom at the Fermi level, whose weight in the atoms' spheres is 37% Au d, 22% Au p, 12% Au s, 7% Zn p and 6% Zn s.
The relaxation and the bands in r²SCAN+rVV10 took 36675 s on 60 CPU cores (AMD EPYC).

S1889, an ordered state, has 60 atoms in the cell that was calculated.
The relaxation didn't finish. Its last structure:
P1; a 9.432, b 11.531, c 11.552, α 64.6, β 68.8, γ 68.7
Na 0.252 0.564 0.988
Na 0.005 0.512 0.935
Na 0.248 0.908 0.648
Na 0.498 0.013 0.430
Tl 0.759 0.735 0.817
Tl 0.755 0.066 0.480
Zn 0.990 0.983 0.065
Zn 0.765 0.267 0.679
Zn 0.488 0.153 0.897
Zn 0.262 0.437 0.514
Zn 0.985 0.324 0.740
Zn 0.766 0.597 0.353
Zn 0.488 0.482 0.573
Zn 0.263 0.760 0.181
Zn 0.996 0.653 0.396
Zn 0.767 0.930 0.015
Zn 0.483 0.821 0.238
Zn 0.259 0.101 0.845
Ag 0.500 0.345 0.101
Ag 0.009 0.849 0.596
Ag 0.004 0.184 0.257
Hg 0.485 0.688 0.765
Hg 0.251 0.234 0.314
Hg 0.749 0.398 0.154
Au 0.492 0.406 0.827
Au 0.251 0.510 0.260
Au 0.747 0.460 0.883
Au 0.497 0.620 0.043
Au 0.515 0.225 0.639
Au 0.732 0.195 0.940
Au 0.003 0.572 0.652
Au 0.753 0.677 0.103
Au 0.248 0.630 0.709
Au 0.009 0.793 0.867
Au 0.014 0.394 0.480
Au 0.237 0.359 0.775
Au 0.498 0.737 0.485
Au 0.252 0.847 0.929
Au 0.755 0.790 0.540
Au 0.494 0.958 0.709
Au 0.511 0.560 0.314
Au 0.731 0.524 0.615
Au 0.999 0.905 0.316
Au 0.755 0.017 0.764
Au 0.248 0.965 0.374
Au 0.001 0.124 0.535
Au 0.016 0.722 0.137
Au 0.234 0.699 0.439
Au 0.502 0.069 0.152
Au 0.252 0.182 0.595
Au 0.753 0.126 0.205
Au 0.493 0.291 0.371
Au 0.519 0.892 0.980
Au 0.736 0.857 0.275
Au 0.001 0.238 0.988
Au 0.751 0.348 0.429
Au 0.255 0.289 0.044
Au 0.997 0.452 0.210
Au 0.015 0.065 0.805
Au 0.234 0.022 0.105
Na has 9 Au at 2.86–3.10 Å; Tl has 9 Au at 2.95–3.08 Å; Zn has 9 Au at 2.63–3.12 Å; Ag has 9 Au at 2.83–3.12 Å; Hg has 9 Au at 2.88–3.09 Å; Au–Au contacts of 2.77–3.14 Å.
By those neighbours, the Na polyhedra share edges and faces with one another and form isolated groups; the Tl polyhedra share faces with one another and form isolated groups; the Zn polyhedra share corners, edges and faces with one another and form sheets; the Ag polyhedra share corners and faces with one another and form chains; the Hg polyhedra share corners and edges with one another and form chains. All the bonds between cations and anions together form a three-dimensional network.
Volume 17.08 Å³/atom. Energy +16.4 meV/atom above DFT's lowest, where the learned potential had +10.0 above its own lowest of these.
On the final k-mesh, 4×4×4, the largest force is 0.168 eV/Å.
It is a metal, with 0.263 states per eV and atom at the Fermi level, whose weight in the atoms' spheres is 37% Au d, 22% Au p, 12% Au s, 7% Zn p and 6% Zn s.
The relaxation and the bands in r²SCAN+rVV10 took 33729 s on 60 CPU cores (AMD EPYC), not counting earlier runs of it.

S1931, an ordered state, has 60 atoms in the cell that was calculated.
Relaxed:
P1; a 9.293, b 11.571, c 11.592, α 113.1, β 104.4, γ 104.1
Na 0.125 0.481 0.595
Na 0.376 0.403 0.515
Na 0.875 0.849 0.740
Na 0.120 0.825 0.931
Tl 0.622 0.255 0.153
Tl 0.373 0.739 0.839
Zn 0.629 0.459 0.960
Zn 0.880 0.379 0.877
Zn 0.374 0.546 0.043
Zn 0.119 0.293 0.788
Zn 0.621 0.122 0.622
Zn 0.873 0.039 0.545
Zn 0.379 0.208 0.703
Zn 0.126 0.954 0.458
Zn 0.624 0.792 0.295
Zn 0.881 0.708 0.209
Zn 0.373 0.875 0.374
Zn 0.122 0.630 0.122
Ag 0.874 0.177 0.066
Ag 0.370 0.071 0.179
Ag 0.628 0.937 0.824
Hg 0.126 0.158 0.257
Hg 0.626 0.592 0.493
Hg 0.887 0.512 0.412
Au 0.366 0.013 0.902
Au 0.124 0.099 0.988
Au 0.625 0.659 0.765
Au 0.881 0.573 0.682
Au 0.631 0.383 0.706
Au 0.873 0.636 0.950
Au 0.126 0.039 0.714
Au 0.371 0.290 0.957
Au 0.377 0.457 0.791
Au 0.124 0.548 0.870
Au 0.627 0.206 0.874
Au 0.876 0.123 0.798
Au 0.381 0.680 0.568
Au 0.121 0.762 0.653
Au 0.623 0.317 0.430
Au 0.885 0.234 0.345
Au 0.626 0.047 0.368
Au 0.869 0.291 0.616
Au 0.130 0.702 0.380
Au 0.374 0.952 0.632
Au 0.374 0.127 0.451
Au 0.124 0.205 0.538
Au 0.625 0.873 0.548
Au 0.875 0.788 0.463
Au 0.380 0.350 0.240
Au 0.129 0.430 0.320
Au 0.617 0.983 0.092
Au 0.868 0.910 0.012
Au 0.630 0.714 0.043
Au 0.872 0.961 0.290
Au 0.127 0.372 0.046
Au 0.373 0.619 0.293
Au 0.374 0.801 0.125
Au 0.121 0.882 0.201
Au 0.628 0.542 0.211
Au 0.878 0.455 0.126
Na has 9 Au at 2.89–3.07 Å; Tl has 9 Au at 2.92–3.10 Å; Zn has 8 Au at 2.63–2.77 Å; Ag has 9 Au at 2.88–3.05 Å; Hg has 9 Au at 2.87–3.10 Å; Au–Au contacts of 2.86–3.07 Å.
By those neighbours, the Na polyhedra share corners, edges and faces with one another and form chains; the Tl polyhedra share edges with one another and form isolated groups; the Zn polyhedra share edges and faces with one another and form sheets; the Ag polyhedra share corners, edges and faces with one another and form chains; the Hg polyhedra share corners, edges and faces with one another and form chains. All the bonds between cations and anions together form a three-dimensional network.
Volume 17.10 Å³/atom. Energy +12.0 meV/atom above DFT's lowest, where the learned potential had +11.7 above its own lowest of these.
On the final k-mesh, 4×4×4, the largest force is 0.047 eV/Å.
It is a metal, with 0.256 states per eV and atom at the Fermi level, whose weight in the atoms' spheres is 38% Au d, 21% Au p, 13% Au s, 7% Zn p and 4% Zn s.
The relaxation and the bands in r²SCAN+rVV10 took 6211 s on 60 CPU cores (AMD EPYC), not counting earlier runs of it.

S1972, an ordered state, has 60 atoms in the cell that was calculated.
Relaxed:
P1; a 8.980, b 11.343, c 12.354, α 114.4, β 90.1, γ 113.3
Na 0.640 0.615 0.860
Na 0.697 0.385 0.919
Na 0.363 0.386 0.412
Na 0.302 0.611 0.863
Tl 0.307 0.607 0.370
Tl 0.364 0.387 0.920
Zn 0.501 0.996 0.520
Zn 0.179 0.031 0.765
Zn 0.486 0.970 0.014
Zn 0.169 0.008 0.266
Zn 0.164 0.002 0.521
Zn 0.848 0.027 0.767
Zn 0.153 0.978 0.021
Zn 0.837 0.999 0.260
Zn 0.830 0.993 0.517
Zn 0.515 0.029 0.765
Zn 0.819 0.968 0.013
Zn 0.497 0.999 0.260
Ag 0.021 0.387 0.411
Ag 0.642 0.612 0.370
Ag 0.693 0.388 0.412
Hg 0.961 0.602 0.369
Hg 0.969 0.609 0.858
Hg 0.022 0.387 0.919
Au 0.584 0.833 0.328
Au 0.085 0.176 0.207
Au 0.583 0.826 0.582
Au 0.972 0.610 0.614
Au 0.023 0.382 0.160
Au 0.081 0.158 0.967
Au 0.583 0.835 0.818
Au 0.093 0.196 0.697
Au 0.573 0.810 0.081
Au 0.967 0.600 0.129
Au 0.030 0.397 0.647
Au 0.081 0.171 0.450
Au 0.248 0.836 0.333
Au 0.750 0.170 0.204
Au 0.248 0.834 0.585
Au 0.639 0.609 0.617
Au 0.689 0.387 0.164
Au 0.743 0.158 0.964
Au 0.251 0.841 0.820
Au 0.764 0.191 0.697
Au 0.234 0.811 0.080
Au 0.637 0.604 0.130
Au 0.699 0.398 0.652
Au 0.748 0.165 0.447
Au 0.917 0.831 0.329
Au 0.423 0.174 0.205
Au 0.911 0.825 0.578
Au 0.306 0.612 0.624
Au 0.365 0.387 0.167
Au 0.415 0.158 0.963
Au 0.922 0.841 0.817
Au 0.433 0.195 0.698
Au 0.903 0.802 0.078
Au 0.299 0.607 0.123
Au 0.366 0.397 0.648
Au 0.422 0.168 0.451
Na has 8 Au at 2.86–3.39 Å; Tl has 8 Au at 2.94–3.41 Å; Zn has 8 Au at 2.62–2.81 Å; Ag has 8 Au at 2.87–3.07 Å; Hg has 8 Au at 2.91–3.41 Å; Au–Au contacts of 2.82–3.12 Å.
By those neighbours, the Na polyhedra share edges and faces with one another and form isolated groups; the Tl polyhedra share edges with one another and form isolated groups; the Zn polyhedra share edges and faces with one another and form sheets; the Ag polyhedra share edges and faces with one another and form isolated groups; the Hg polyhedra share corners and edges with one another and form chains. All the bonds between cations and anions together form a three-dimensional network.
Volume 17.20 Å³/atom. Energy +16.1 meV/atom above DFT's lowest, where the learned potential had +14.1 above its own lowest of these.
On the final k-mesh, 4×4×3, the largest force is 0.014 eV/Å.
It is a metal, with 0.284 states per eV and atom at the Fermi level, whose weight in the atoms' spheres is 39% Au d, 21% Au p, 13% Au s, 7% Zn p and 4% Zn s.
The relaxation and the bands in r²SCAN+rVV10 took 35930 s on 60 CPU cores (AMD EPYC).
